# Valence photoemission: Yb5Tl3F24, polymorph F1

The nominal charges in Yb5Tl3F24 are Yb +3, Tl +3 and F -1.

An X-ray ejects a valence electron from close to a nucleus, where its orbital is much as in the free atom. So the spectrum is the density of filled states, with each element's s, p, d and f parts weighted by that atomic shell's cross-section: I(E) = Σ (σ/s) × D(E), with s the share that is explained below. The weights fall at different rates as the photons harden, so two photon energies tell the orbitals apart.

The states are from r²SCAN+U, at a cutoff of 500 eV, on the structure that r²SCAN+rVV10 relaxed, and are repeated in LAK, a meta-GGA of another design, for an error bar. Their energies are Kohn–Sham levels, which put localised bands at too small a binding energy. Spin–orbit splitting, satellites, lifetimes and the angle of emission are left out. Spectra are broadened to 0.6 eV at half height.

A cross-section is for a whole electron, while D(E) counts only the part of each state that lies inside the atoms' spheres. So each cross-section is divided by the share of the free atom's orbital that lies inside the same sphere. That is rough where the share is small, as for a cation's empty outer shells.

Nothing bound by more than 34 eV is shown.

Ordering of polymorph F1: S6, Cm, 32 atoms, standing for orderings with 42% of the polymorph's weight at 300 K. In r²SCAN's runs for the field gradients the mean size of Yb's moment, which a full 4f shell (Yb²⁺) lacks and one hole in it (Yb³⁺) gives, is 0.99 μB in YbF3.

Spins in S6 are collinear and opposed, as relaxed, which need not be the lowest order; in YbF3 are parallel (ferromagnetic), as relaxed, which need not be the lowest order. U − J is 4.5 eV on Yb (set by HSE06's moment), in r²SCAN and LAK alike. The orbitals' filling isn't controlled, so a shell that can be filled in several ways need not be in the lowest, or in the same one in every run.

For reference, YbF3 and TlF3 are relaxed in the same way and put through the same calculation. They made up the lowest mixture of competing phases at 0 K in the learned potential of the structure search. DFT may favour another mixture, so a sample that split could hold other phases, with other spectra.

The cross-sections are calculated for free atoms in their ground configurations, in the Hartree–Fock–Slater model, without relativity. For each electron of a shell l they are σ = (4π²αω/3)[l R(l − 1)² + (l + 1) R(l + 1)²]/(2l + 1), with R the radial dipole integral to the continuum. Each orbital is given the cross-section of the element's outermost shell of that kind. Where the filled s or p shell beneath is in the valence too, states within 6 eV of that deep band's peak are given the deep shell's cross-section instead. A d or f part with no such shell in the valence is mostly the neighbours' tails, and gets no weight.

| Shell | Level in the free atom (eV) | Barns per electron at 1.5 keV | Barns per electron at 6 keV | Radius set for the sphere (Å) | Share inside it |
| --- | --- | --- | --- | --- | --- |
| F 2s | -35.9 | 1400 | 29.8 | 0.85 | 0.908 |
| F 2p | -17.0 | 126 | 0.679 | 0.85 | 0.846 |
| Yb 6s | -5.2 | 172 | 13 | 1.45 | 0.158 |
| Yb 6p | -2.9 | 70.9 | 4.5 | 1.45 | 0.0371 |
| Yb 5p | -30.8 | 2000 | 127 | 1.45 | 0.977 |
| Yb 5d | -3.9 | 696 | 19.3 | 1.45 | 0.612 |
| Yb 4f | -16.0 | 5740 | 30.1 | 1.45 | 0.998 |
| Tl 6s | -10.0 | 470 | 36.6 | 1.45 | 0.576 |
| Tl 6p | -4.6 | 237 | 17.1 | 1.45 | 0.273 |
| Tl 5d | -24.0 | 3410 | 132 | 1.45 | 0.985 |

## Yb5Tl3F24, polymorph F1, ordering S6

In r²SCAN+U, on a 4×4×4 mesh, the highest filled level is at 0.2638 eV. The settings and the last cycles are below, and then, as a sample of VASP's projections, those of the highest filled band of spin up at the first k-point. The atoms are 24 F, 5 Yb, 3 Tl, in that order.

```
ENCUT = 500
ISMEAR = 0
SIGMA = 0.03
ISPIN = 2
LDAU = True
LDAUL = -1 3 -1
LDAUU = 0.0 4.5 0.0
METAGGA = R2SCAN
LORBIT = 1
RWIGS = 0.85 1.45 1.45

       N       E                     dE             d eps       ncg     rms          rms(c)
DAV:   4    -0.517452714507E+03   -0.77876E-05   -0.37153E-06 16810   0.244E-01    0.680E-02
DAV:   5    -0.517452716764E+03   -0.22574E-05   -0.68570E-06 16800   0.273E-02
   1 F= -.51745272E+03 E0= -.51745272E+03  d E =-.602317E-35  mag=     3.0000

band   168 # energy    0.18928364 # occ.  1.00000000
ion      s     py     pz     px    dxy    dyz    dz2    dxz  x2-y2  fy3x2   fxyz   fyz2    fz3   fxz2   fzx2    fx3    tot
    1  0.000  0.010  0.000  0.008  0.000  0.000  0.000  0.000  0.000  0.000  0.000  0.000  0.000  0.000  0.000  0.000  0.019
    2  0.000  0.001  0.000  0.000  0.000  0.000  0.000  0.000  0.000  0.000  0.000  0.000  0.000  0.000  0.000  0.000  0.001
    3  0.000  0.001  0.009  0.040  0.000  0.000  0.000  0.000  0.000  0.000  0.000  0.000  0.000  0.000  0.000  0.000  0.049
    4  0.000  0.010  0.001  0.007  0.000  0.000  0.000  0.000  0.000  0.000  0.000  0.000  0.000  0.000  0.000  0.000  0.018
    5  0.000  0.023  0.001  0.008  0.000  0.000  0.000  0.000  0.000  0.000  0.000  0.000  0.000  0.000  0.000  0.000  0.032
    6  0.000  0.001  0.009  0.038  0.000  0.000  0.000  0.000  0.000  0.000  0.000  0.000  0.000  0.000  0.000  0.000  0.047
    7  0.000  0.043  0.000  0.000  0.000  0.000  0.000  0.000  0.000  0.000  0.000  0.000  0.000  0.000  0.000  0.000  0.043
    8  0.000  0.018  0.002  0.001  0.000  0.000  0.000  0.000  0.000  0.000  0.000  0.000  0.000  0.000  0.000  0.000  0.020
    9  0.000  0.000  0.002  0.001  0.000  0.000  0.000  0.000  0.000  0.000  0.000  0.000  0.000  0.000  0.000  0.000  0.003
   10  0.000  0.023  0.001  0.008  0.000  0.000  0.000  0.000  0.000  0.000  0.000  0.000  0.000  0.000  0.000  0.000  0.031
   11  0.000  0.018  0.002  0.001  0.000  0.000  0.000  0.000  0.000  0.000  0.000  0.000  0.000  0.000  0.000  0.000  0.021
   12  0.000  0.271  0.000  0.000  0.000  0.000  0.000  0.000  0.000  0.000  0.000  0.000  0.000  0.000  0.000  0.000  0.271
   13  0.000  0.002  0.001  0.000  0.000  0.000  0.000  0.000  0.000  0.000  0.000  0.000  0.000  0.000  0.000  0.000  0.003
   14  0.000  0.002  0.000  0.001  0.000  0.000  0.000  0.000  0.000  0.000  0.000  0.000  0.000  0.000  0.000  0.000  0.003
   15  0.000  0.001  0.000  0.002  0.000  0.000  0.000  0.000  0.000  0.000  0.000  0.000  0.000  0.000  0.000  0.000  0.003
   16  0.000  0.019  0.000  0.008  0.000  0.000  0.000  0.000  0.000  0.000  0.000  0.000  0.000  0.000  0.000  0.000  0.028
   17  0.000  0.029  0.017  0.034  0.000  0.000  0.000  0.000  0.000  0.000  0.000  0.000  0.000  0.000  0.000  0.000  0.079
   18  0.000  0.001  0.000  0.003  0.000  0.000  0.000  0.000  0.000  0.000  0.000  0.000  0.000  0.000  0.000  0.000  0.004
   19  0.000  0.012  0.000  0.000  0.000  0.000  0.000  0.000  0.000  0.000  0.000  0.000  0.000  0.000  0.000  0.000  0.012
   20  0.000  0.000  0.002  0.000  0.000  0.000  0.000  0.000  0.000  0.000  0.000  0.000  0.000  0.000  0.000  0.000  0.003
   21  0.000  0.000  0.000  0.004  0.000  0.000  0.000  0.000  0.000  0.000  0.000  0.000  0.000  0.000  0.000  0.000  0.004
   22  0.000  0.030  0.018  0.037  0.000  0.000  0.000  0.000  0.000  0.000  0.000  0.000  0.000  0.000  0.000  0.000  0.084
   23  0.000  0.019  0.000  0.007  0.000  0.000  0.000  0.000  0.000  0.000  0.000  0.000  0.000  0.000  0.000  0.000  0.026
   24  0.000  0.000  0.000  0.005  0.000  0.000  0.000  0.000  0.000  0.000  0.000  0.000  0.000  0.000  0.000  0.000  0.005
   25  0.000  0.000  0.000  0.000  0.000  0.000  0.000  0.000  0.000  0.001  0.001  0.003  0.000  0.000  0.000  0.000  0.005
   26  0.000  0.000  0.000  0.000  0.000  0.000  0.000  0.000  0.000  0.000  0.000  0.001  0.000  0.000  0.000  0.000  0.001
   27  0.000  0.000  0.000  0.000  0.000  0.000  0.000  0.000  0.000  0.000  0.000  0.000  0.000  0.000  0.000  0.000  0.001
   28  0.000  0.000  0.000  0.000  0.000  0.000  0.000  0.000  0.000  0.000  0.002  0.000  0.000  0.000  0.000  0.000  0.002
   29  0.000  0.000  0.000  0.000  0.000  0.000  0.000  0.000  0.000  0.000  0.000  0.000  0.000  0.000  0.000  0.000  0.001
   30  0.000  0.000  0.000  0.000  0.000  0.000  0.000  0.000  0.000  0.000  0.000  0.000  0.000  0.000  0.000  0.000  0.000
   31  0.000  0.000  0.000  0.000  0.000  0.000  0.000  0.001  0.000  0.000  0.000  0.000  0.000  0.000  0.000  0.000  0.001
   32  0.000  0.000  0.000  0.000  0.000  0.000  0.000  0.000  0.000  0.000  0.000  0.000  0.000  0.000  0.000  0.000  0.001
tot    0.000  0.533  0.065  0.211  0.001  0.001  0.000  0.001  0.001  0.001  0.002  0.005  0.000  0.000  0.000  0.000  0.822
```

In LAK+U, on a 4×4×4 mesh, the highest filled level is at 0.3570 eV. The settings and the last cycles are below, and then, as a sample of VASP's projections, those of the highest filled band of spin up at the first k-point. The atoms are 24 F, 5 Yb, 3 Tl, in that order.

```
ENCUT = 500
ISMEAR = 0
SIGMA = 0.03
ISPIN = 2
LDAU = True
LDAUL = -1 3 -1
LDAUU = 0.0 4.5 0.0
METAGGA = LAK
LORBIT = 1
RWIGS = 0.85 1.45 1.45

       N       E                     dE             d eps       ncg     rms          rms(c)
DAV:   4     0.299794515152E+03   -0.27400E-04   -0.44157E-06 15340   0.229E-01    0.892E-02
DAV:   5     0.299794513409E+03   -0.17437E-05   -0.66722E-06 14000   0.287E-02
   1 F= 0.29979451E+03 E0= 0.29979451E+03  d E =-.820623-126  mag=     3.0000

band   168 # energy    0.27919197 # occ.  1.00000000
ion      s     py     pz     px    dxy    dyz    dz2    dxz  x2-y2  fy3x2   fxyz   fyz2    fz3   fxz2   fzx2    fx3    tot
    1  0.000  0.001  0.001  0.013  0.000  0.000  0.000  0.000  0.000  0.000  0.000  0.000  0.000  0.000  0.000  0.000  0.014
    2  0.000  0.000  0.000  0.028  0.000  0.000  0.000  0.000  0.000  0.000  0.000  0.000  0.000  0.000  0.000  0.000  0.028
    3  0.000  0.000  0.000  0.029  0.000  0.000  0.000  0.000  0.000  0.000  0.000  0.000  0.000  0.000  0.000  0.000  0.029
    4  0.000  0.000  0.001  0.011  0.000  0.000  0.000  0.000  0.000  0.000  0.000  0.000  0.000  0.000  0.000  0.000  0.013
    5  0.000  0.001  0.002  0.021  0.000  0.000  0.000  0.000  0.000  0.000  0.000  0.000  0.000  0.000  0.000  0.000  0.024
    6  0.000  0.000  0.000  0.024  0.000  0.000  0.000  0.000  0.000  0.000  0.000  0.000  0.000  0.000  0.000  0.000  0.024
    7  0.000  0.000  0.004  0.065  0.000  0.000  0.000  0.000  0.000  0.000  0.000  0.000  0.000  0.000  0.000  0.000  0.070
    8  0.000  0.001  0.003  0.019  0.000  0.000  0.000  0.000  0.000  0.000  0.000  0.000  0.000  0.000  0.000  0.000  0.023
    9  0.000  0.001  0.006  0.021  0.000  0.000  0.000  0.000  0.000  0.000  0.000  0.000  0.000  0.000  0.000  0.000  0.028
   10  0.000  0.000  0.002  0.019  0.000  0.000  0.000  0.000  0.000  0.000  0.000  0.000  0.000  0.000  0.000  0.000  0.021
   11  0.000  0.000  0.003  0.020  0.000  0.000  0.000  0.000  0.000  0.000  0.000  0.000  0.000  0.000  0.000  0.000  0.023
   12  0.000  0.001  0.000  0.039  0.000  0.000  0.000  0.000  0.000  0.000  0.000  0.000  0.000  0.000  0.000  0.000  0.040
   13  0.000  0.003  0.001  0.028  0.000  0.000  0.000  0.000  0.000  0.000  0.000  0.000  0.000  0.000  0.000  0.000  0.032
   14  0.000  0.003  0.001  0.029  0.000  0.000  0.000  0.000  0.000  0.000  0.000  0.000  0.000  0.000  0.000  0.000  0.032
   15  0.000  0.000  0.001  0.028  0.000  0.000  0.000  0.000  0.000  0.000  0.000  0.000  0.000  0.000  0.000  0.000  0.029
   16  0.000  0.001  0.000  0.029  0.000  0.000  0.000  0.000  0.000  0.000  0.000  0.000  0.000  0.000  0.000  0.000  0.030
   17  0.000  0.002  0.004  0.043  0.000  0.000  0.000  0.000  0.000  0.000  0.000  0.000  0.000  0.000  0.000  0.000  0.049
   18  0.000  0.000  0.001  0.029  0.000  0.000  0.000  0.000  0.000  0.000  0.000  0.000  0.000  0.000  0.000  0.000  0.030
   19  0.000  0.000  0.005  0.031  0.000  0.000  0.000  0.000  0.000  0.000  0.000  0.000  0.000  0.000  0.000  0.000  0.036
   20  0.000  0.002  0.005  0.020  0.000  0.000  0.000  0.000  0.000  0.000  0.000  0.000  0.000  0.000  0.000  0.000  0.027
   21  0.000  0.001  0.003  0.052  0.000  0.000  0.000  0.000  0.000  0.000  0.000  0.000  0.000  0.000  0.000  0.000  0.057
   22  0.000  0.004  0.005  0.050  0.000  0.000  0.000  0.000  0.000  0.000  0.000  0.000  0.000  0.000  0.000  0.000  0.060
   23  0.000  0.000  0.000  0.026  0.000  0.000  0.000  0.000  0.000  0.000  0.000  0.000  0.000  0.000  0.000  0.000  0.027
   24  0.000  0.001  0.003  0.054  0.000  0.000  0.000  0.000  0.000  0.000  0.000  0.000  0.000  0.000  0.000  0.000  0.058
   25  0.000  0.000  0.000  0.001  0.000  0.000  0.000  0.000  0.000  0.000  0.000  0.000  0.002  0.000  0.001  0.000  0.004
   26  0.000  0.000  0.000  0.000  0.000  0.000  0.000  0.000  0.000  0.000  0.000  0.000  0.005  0.000  0.003  0.000  0.008
   27  0.000  0.000  0.000  0.000  0.000  0.000  0.000  0.000  0.000  0.000  0.000  0.000  0.001  0.000  0.000  0.000  0.002
   28  0.000  0.000  0.000  0.000  0.000  0.000  0.000  0.000  0.000  0.000  0.000  0.000  0.005  0.001  0.001  0.009  0.017
   29  0.000  0.000  0.000  0.000  0.000  0.000  0.000  0.000  0.000  0.000  0.000  0.000  0.001  0.000  0.000  0.000  0.002
   30  0.000  0.000  0.000  0.000  0.000  0.000  0.000  0.001  0.000  0.000  0.000  0.000  0.000  0.000  0.000  0.000  0.002
   31  0.000  0.000  0.000  0.000  0.000  0.000  0.000  0.000  0.000  0.000  0.000  0.000  0.000  0.000  0.000  0.000  0.001
   32  0.000  0.000  0.000  0.000  0.000  0.000  0.000  0.000  0.000  0.000  0.000  0.000  0.000  0.000  0.000  0.000  0.001
tot    0.000  0.022  0.052  0.730  0.000  0.000  0.001  0.001  0.001  0.000  0.000  0.000  0.014  0.001  0.005  0.010  0.838
```

The filled states of r²SCAN+U, per eV and atom, summed from VASP's projections with a Gaussian of standard deviation 0.15 eV, and the two spectra in barns per eV and atom, are below. Rows with next to no filled states are left out.

| Binding energy (eV) | F s | F p | Yb s | Yb p | Yb d | Yb f | Tl s | Tl p | Tl d | Tl f | At 1.5 keV | At 6 keV |
| --- | --- | --- | --- | --- | --- | --- | --- | --- | --- | --- | --- | --- |
| -0.4 | 0.000 | 0.004 | 0.000 | 0.000 | 0.000 | 0.000 | 0.000 | 0.000 | 0.000 | 0.000 | 22.7 | 0.179 |
| -0.2 | 0.000 | 0.093 | 0.000 | 0.000 | 0.000 | 0.002 | 0.000 | 0.000 | 0.000 | 0.000 | 105 | 0.841 |
| 0.0 | 0.000 | 0.563 | 0.000 | 0.001 | 0.001 | 0.018 | 0.000 | 0.000 | 0.004 | 0.001 | 324 | 2.64 |
| 0.2 | 0.000 | 1.142 | 0.000 | 0.002 | 0.003 | 0.072 | 0.000 | 0.001 | 0.013 | 0.002 | 727 | 5.92 |
| 0.4 | 0.000 | 1.390 | 0.001 | 0.005 | 0.007 | 0.164 | 0.001 | 0.001 | 0.024 | 0.004 | 1280 | 10.3 |
| 0.6 | 0.001 | 1.399 | 0.001 | 0.007 | 0.013 | 0.269 | 0.001 | 0.002 | 0.033 | 0.005 | 1920 | 14.8 |
| 0.8 | 0.001 | 1.253 | 0.001 | 0.008 | 0.018 | 0.388 | 0.001 | 0.003 | 0.034 | 0.005 | 2560 | 18.6 |
| 1.0 | 0.002 | 1.032 | 0.001 | 0.008 | 0.020 | 0.526 | 0.001 | 0.004 | 0.027 | 0.004 | 3050 | 21 |
| 1.2 | 0.002 | 0.926 | 0.002 | 0.008 | 0.022 | 0.563 | 0.002 | 0.005 | 0.022 | 0.003 | 3140 | 21.2 |
| 1.4 | 0.002 | 0.859 | 0.002 | 0.010 | 0.024 | 0.433 | 0.002 | 0.006 | 0.018 | 0.003 | 2860 | 19.6 |
| 1.6 | 0.003 | 0.833 | 0.003 | 0.012 | 0.027 | 0.362 | 0.002 | 0.007 | 0.016 | 0.002 | 2740 | 19 |
| 1.8 | 0.003 | 0.780 | 0.003 | 0.013 | 0.028 | 0.423 | 0.002 | 0.007 | 0.015 | 0.002 | 3360 | 22.3 |
| 2.0 | 0.003 | 0.693 | 0.004 | 0.012 | 0.025 | 0.714 | 0.003 | 0.008 | 0.015 | 0.002 | 5080 | 31.3 |
| 2.2 | 0.003 | 0.618 | 0.004 | 0.011 | 0.022 | 1.351 | 0.003 | 0.007 | 0.015 | 0.002 | 7400 | 43.5 |
| 2.4 | 0.003 | 0.631 | 0.004 | 0.011 | 0.023 | 1.829 | 0.003 | 0.006 | 0.017 | 0.001 | 8550 | 49.7 |
| 2.6 | 0.002 | 0.698 | 0.004 | 0.011 | 0.028 | 1.373 | 0.003 | 0.007 | 0.019 | 0.001 | 7220 | 42.9 |
| 2.8 | 0.002 | 0.661 | 0.006 | 0.009 | 0.030 | 0.606 | 0.002 | 0.010 | 0.017 | 0.001 | 4460 | 28.3 |
| 3.0 | 0.002 | 0.591 | 0.009 | 0.007 | 0.028 | 0.206 | 0.002 | 0.015 | 0.013 | 0.001 | 2180 | 16.2 |
| 3.2 | 0.002 | 0.538 | 0.013 | 0.005 | 0.025 | 0.091 | 0.002 | 0.019 | 0.011 | 0.001 | 1020 | 9.8 |
| 3.4 | 0.002 | 0.429 | 0.012 | 0.003 | 0.020 | 0.050 | 0.003 | 0.019 | 0.008 | 0.001 | 663 | 7.22 |
| 3.6 | 0.001 | 0.282 | 0.008 | 0.002 | 0.013 | 0.067 | 0.002 | 0.016 | 0.004 | 0.000 | 824 | 6.93 |
| 3.8 | 0.000 | 0.108 | 0.003 | 0.001 | 0.005 | 0.258 | 0.001 | 0.006 | 0.002 | 0.000 | 1220 | 7.84 |
| 4.0 | 0.000 | 0.035 | 0.001 | 0.000 | 0.001 | 0.321 | 0.001 | 0.001 | 0.001 | 0.000 | 1240 | 7.31 |
| 4.2 | 0.000 | 0.021 | 0.000 | 0.000 | 0.000 | 0.080 | 0.006 | 0.000 | 0.001 | 0.000 | 747 | 4.84 |
| 4.4 | 0.001 | 0.052 | 0.001 | 0.000 | 0.001 | 0.007 | 0.021 | 0.001 | 0.001 | 0.000 | 282 | 3.03 |
| 4.6 | 0.002 | 0.069 | 0.001 | 0.001 | 0.001 | 0.003 | 0.031 | 0.001 | 0.002 | 0.000 | 106 | 2.81 |
| 4.8 | 0.002 | 0.077 | 0.001 | 0.000 | 0.001 | 0.003 | 0.038 | 0.001 | 0.003 | 0.000 | 80.6 | 3.27 |
| 5.0 | 0.003 | 0.096 | 0.001 | 0.001 | 0.002 | 0.003 | 0.050 | 0.001 | 0.004 | 0.000 | 80.9 | 3.54 |
| 5.2 | 0.002 | 0.081 | 0.000 | 0.000 | 0.002 | 0.002 | 0.044 | 0.001 | 0.004 | 0.000 | 66.4 | 2.96 |
| 5.4 | 0.001 | 0.027 | 0.000 | 0.000 | 0.001 | 0.001 | 0.015 | 0.000 | 0.001 | 0.000 | 37.2 | 1.67 |
| 7.8 | 0.000 | 0.000 | 0.000 | 0.000 | 0.000 | 0.000 | 0.000 | 0.000 | 0.010 | 0.000 | 447 | 17.3 |
| 8.0 | 0.002 | 0.006 | 0.000 | 0.000 | 0.000 | 0.000 | 0.000 | 0.000 | 0.212 | 0.000 | 1570 | 60.6 |
| 8.2 | 0.007 | 0.035 | 0.000 | 0.000 | 0.001 | 0.000 | 0.000 | 0.000 | 1.092 | 0.000 | 3250 | 126 |
| 8.4 | 0.010 | 0.066 | 0.000 | 0.001 | 0.001 | 0.000 | 0.001 | 0.000 | 1.660 | 0.000 | 4060 | 157 |
| 8.6 | 0.005 | 0.051 | 0.000 | 0.000 | 0.001 | 0.000 | 0.001 | 0.000 | 0.969 | 0.000 | 3140 | 122 |
| 8.8 | 0.001 | 0.016 | 0.000 | 0.000 | 0.000 | 0.000 | 0.000 | 0.000 | 0.254 | 0.000 | 1530 | 59.3 |
| 9.0 | 0.000 | 0.001 | 0.000 | 0.000 | 0.000 | 0.000 | 0.000 | 0.000 | 0.020 | 0.000 | 471 | 18.2 |
| 19.4 | 0.004 | 0.000 | 0.000 | 0.003 | 0.000 | 0.000 | 0.000 | 0.000 | 0.000 | 0.000 | 50.5 | 2.02 |
| 19.6 | 0.036 | 0.000 | 0.000 | 0.023 | 0.000 | 0.000 | 0.000 | 0.000 | 0.000 | 0.000 | 153 | 6.1 |
| 19.8 | 0.111 | 0.000 | 0.000 | 0.065 | 0.000 | 0.000 | 0.000 | 0.000 | 0.000 | 0.000 | 332 | 13.1 |
| 20.0 | 0.190 | 0.000 | 0.000 | 0.110 | 0.001 | 0.000 | 0.000 | 0.000 | 0.000 | 0.000 | 587 | 23.1 |
| 20.2 | 0.319 | 0.001 | 0.000 | 0.187 | 0.001 | 0.000 | 0.000 | 0.001 | 0.001 | 0.000 | 914 | 35.5 |
| 20.4 | 0.515 | 0.001 | 0.000 | 0.268 | 0.001 | 0.001 | 0.001 | 0.002 | 0.003 | 0.000 | 1220 | 45.9 |
| 20.6 | 0.620 | 0.001 | 0.000 | 0.260 | 0.002 | 0.001 | 0.001 | 0.002 | 0.004 | 0.001 | 1330 | 47.7 |
| 20.8 | 0.542 | 0.001 | 0.000 | 0.160 | 0.003 | 0.001 | 0.001 | 0.001 | 0.003 | 0.001 | 1280 | 41.7 |
| 21.0 | 0.618 | 0.000 | 0.001 | 0.082 | 0.005 | 0.002 | 0.001 | 0.001 | 0.003 | 0.001 | 1240 | 35.4 |
| 21.2 | 0.830 | 0.000 | 0.001 | 0.046 | 0.006 | 0.002 | 0.001 | 0.002 | 0.004 | 0.001 | 1230 | 31.7 |
| 21.4 | 0.688 | 0.000 | 0.002 | 0.040 | 0.004 | 0.001 | 0.002 | 0.002 | 0.004 | 0.001 | 1060 | 26.7 |
| 21.6 | 0.407 | 0.000 | 0.002 | 0.039 | 0.002 | 0.000 | 0.002 | 0.002 | 0.002 | 0.000 | 733 | 18.9 |
| 21.8 | 0.159 | 0.000 | 0.001 | 0.022 | 0.001 | 0.000 | 0.001 | 0.001 | 0.001 | 0.000 | 406 | 11.5 |
| 22.0 | 0.040 | 0.000 | 0.000 | 0.018 | 0.000 | 0.000 | 0.000 | 0.000 | 0.000 | 0.000 | 245 | 9.69 |
| 22.2 | 0.018 | 0.001 | 0.000 | 0.080 | 0.000 | 0.000 | 0.000 | 0.000 | 0.000 | 0.000 | 322 | 17.5 |
| 22.4 | 0.045 | 0.002 | 0.000 | 0.244 | 0.000 | 0.000 | 0.000 | 0.000 | 0.000 | 0.000 | 590 | 33.8 |
| 22.6 | 0.090 | 0.002 | 0.000 | 0.405 | 0.000 | 0.000 | 0.000 | 0.000 | 0.000 | 0.000 | 912 | 51.9 |
| 22.8 | 0.140 | 0.003 | 0.000 | 0.497 | 0.000 | 0.000 | 0.000 | 0.000 | 0.000 | 0.000 | 1160 | 64.9 |
| 23.0 | 0.181 | 0.002 | 0.000 | 0.518 | 0.000 | 0.000 | 0.000 | 0.000 | 0.000 | 0.000 | 1290 | 70.8 |
| 23.2 | 0.215 | 0.002 | 0.000 | 0.510 | 0.000 | 0.000 | 0.001 | 0.001 | 0.000 | 0.000 | 1300 | 69.8 |
| 23.4 | 0.217 | 0.002 | 0.000 | 0.471 | 0.000 | 0.000 | 0.001 | 0.000 | 0.000 | 0.000 | 1130 | 59.9 |
| 23.6 | 0.136 | 0.001 | 0.000 | 0.286 | 0.000 | 0.000 | 0.000 | 0.000 | 0.000 | 0.000 | 766 | 40.3 |
| 23.8 | 0.037 | 0.000 | 0.000 | 0.078 | 0.000 | 0.000 | 0.000 | 0.000 | 0.000 | 0.000 | 366 | 19.2 |
| 24.0 | 0.003 | 0.000 | 0.000 | 0.007 | 0.000 | 0.000 | 0.000 | 0.000 | 0.000 | 0.000 | 115 | 6.01 |

The peaks at 1.5 keV are below. A peak's place in LAK is the energy that has the same share of the electrons above it.

| Phase | Binding energy (eV) | In LAK (eV) | Height (b/eV per atom) | Made of |
| --- | --- | --- | --- | --- |
| S6 | 1.1 ± 0.1 | 1.0 | 3150 | Yb f 91% |
| S6 | 2.4 ± <0.1 | 2.4 | 8550 | Yb f 97% |
| S6 | 3.9 ± 0.1 | 4.0 | 1310 | Yb f 97% |
| S6 | 8.4 ± 0.1 | 8.5 | 4060 | Tl d 99% |
| S6 | 20.6 ± 0.4 | 21.0 | 1330 | F s 64%, Yb p 34% |
| S6 | 23.1 ± 0.2 | 23.3 | 1310 | Yb p 78%, F s 22% |

## YbF3, a competing phase

In r²SCAN+U, on a 6×5×4 mesh, the highest filled level is at 0.8685 eV. The settings and the last cycles are below, and then, as a sample of VASP's projections, those of the highest filled band of spin up at the first k-point. The atoms are 12 F, 4 Yb, in that order.

```
ENCUT = 500
ISMEAR = 0
SIGMA = 0.03
ISPIN = 2
LDAU = True
LDAUL = -1 3
LDAUU = 0.0 4.5
METAGGA = R2SCAN
LORBIT = 1
RWIGS = 0.85 1.45

       N       E                     dE             d eps       ncg     rms          rms(c)
DAV:   4    -0.245002915512E+03   -0.40555E-05   -0.15283E-06 13296   0.106E-01    0.384E-02
DAV:   5    -0.245002916066E+03   -0.55346E-06   -0.46606E-06 10520   0.175E-02
   1 F= -.24500292E+03 E0= -.24500292E+03  d E =-.198778E-36  mag=     4.0000

band    92 # energy    0.82813056 # occ.  1.00000000
ion      s     py     pz     px    dxy    dyz    dz2    dxz  x2-y2  fy3x2   fxyz   fyz2    fz3   fxz2   fzx2    fx3    tot
    1  0.000  0.000  0.069  0.000  0.000  0.000  0.000  0.000  0.000  0.000  0.000  0.000  0.000  0.000  0.000  0.000  0.070
    2  0.000  0.000  0.069  0.000  0.000  0.000  0.000  0.000  0.000  0.000  0.000  0.000  0.000  0.000  0.000  0.000  0.070
    3  0.000  0.000  0.069  0.000  0.000  0.000  0.000  0.000  0.000  0.000  0.000  0.000  0.000  0.000  0.000  0.000  0.070
    4  0.000  0.000  0.069  0.000  0.000  0.000  0.000  0.000  0.000  0.000  0.000  0.000  0.000  0.000  0.000  0.000  0.070
    5  0.000  0.000  0.066  0.001  0.000  0.000  0.000  0.000  0.000  0.000  0.000  0.000  0.000  0.000  0.000  0.000  0.068
    6  0.000  0.000  0.066  0.001  0.000  0.000  0.000  0.000  0.000  0.000  0.000  0.000  0.000  0.000  0.000  0.000  0.068
    7  0.000  0.000  0.066  0.001  0.000  0.000  0.000  0.000  0.000  0.000  0.000  0.000  0.000  0.000  0.000  0.000  0.068
    8  0.000  0.000  0.066  0.001  0.000  0.000  0.000  0.000  0.000  0.000  0.000  0.000  0.000  0.000  0.000  0.000  0.068
    9  0.000  0.000  0.066  0.001  0.000  0.000  0.000  0.000  0.000  0.000  0.000  0.000  0.000  0.000  0.000  0.000  0.068
   10  0.000  0.000  0.066  0.001  0.000  0.000  0.000  0.000  0.000  0.000  0.000  0.000  0.000  0.000  0.000  0.000  0.068
   11  0.000  0.000  0.066  0.001  0.000  0.000  0.000  0.000  0.000  0.000  0.000  0.000  0.000  0.000  0.000  0.000  0.068
   12  0.000  0.000  0.066  0.001  0.000  0.000  0.000  0.000  0.000  0.000  0.000  0.000  0.000  0.000  0.000  0.000  0.068
   13  0.000  0.000  0.001  0.000  0.000  0.000  0.000  0.000  0.000  0.000  0.000  0.000  0.001  0.001  0.000  0.001  0.005
   14  0.000  0.000  0.001  0.000  0.000  0.000  0.000  0.000  0.000  0.000  0.000  0.000  0.001  0.001  0.000  0.001  0.005
   15  0.000  0.000  0.001  0.000  0.000  0.000  0.000  0.000  0.000  0.000  0.000  0.000  0.001  0.001  0.000  0.001  0.005
   16  0.000  0.000  0.001  0.000  0.000  0.000  0.000  0.000  0.000  0.000  0.000  0.000  0.001  0.001  0.000  0.001  0.005
tot    0.000  0.003  0.808  0.014  0.000  0.000  0.000  0.001  0.002  0.000  0.000  0.000  0.002  0.006  0.001  0.002  0.839
```

In LAK+U, on a 6×5×4 mesh, the highest filled level is at 0.9405 eV. The settings and the last cycles are below, and then, as a sample of VASP's projections, those of the highest filled band of spin up at the first k-point. The atoms are 12 F, 4 Yb, in that order.

```
ENCUT = 500
ISMEAR = 0
SIGMA = 0.03
ISPIN = 2
LDAU = True
LDAUL = -1 3
LDAUU = 0.0 4.5
METAGGA = LAK
LORBIT = 1
RWIGS = 0.85 1.45

       N       E                     dE             d eps       ncg     rms          rms(c)
DAV:   4     0.135744599182E+03   -0.56351E-05   -0.13095E-06 10216   0.534E-02    0.411E-02
DAV:   5     0.135744599925E+03    0.74315E-06   -0.27294E-06 10080   0.175E-02
   1 F= 0.13574460E+03 E0= 0.13574460E+03  d E =-.141909E-29  mag=     4.0000

band    92 # energy    0.89304206 # occ.  1.00000000
ion      s     py     pz     px    dxy    dyz    dz2    dxz  x2-y2  fy3x2   fxyz   fyz2    fz3   fxz2   fzx2    fx3    tot
    1  0.000  0.000  0.069  0.000  0.000  0.000  0.000  0.000  0.000  0.000  0.000  0.000  0.000  0.000  0.000  0.000  0.069
    2  0.000  0.000  0.069  0.000  0.000  0.000  0.000  0.000  0.000  0.000  0.000  0.000  0.000  0.000  0.000  0.000  0.069
    3  0.000  0.000  0.069  0.000  0.000  0.000  0.000  0.000  0.000  0.000  0.000  0.000  0.000  0.000  0.000  0.000  0.069
    4  0.000  0.000  0.069  0.000  0.000  0.000  0.000  0.000  0.000  0.000  0.000  0.000  0.000  0.000  0.000  0.000  0.069
    5  0.000  0.000  0.066  0.002  0.000  0.000  0.000  0.000  0.000  0.000  0.000  0.000  0.000  0.000  0.000  0.000  0.068
    6  0.000  0.000  0.066  0.002  0.000  0.000  0.000  0.000  0.000  0.000  0.000  0.000  0.000  0.000  0.000  0.000  0.068
    7  0.000  0.000  0.066  0.002  0.000  0.000  0.000  0.000  0.000  0.000  0.000  0.000  0.000  0.000  0.000  0.000  0.068
    8  0.000  0.000  0.066  0.002  0.000  0.000  0.000  0.000  0.000  0.000  0.000  0.000  0.000  0.000  0.000  0.000  0.068
    9  0.000  0.000  0.066  0.002  0.000  0.000  0.000  0.000  0.000  0.000  0.000  0.000  0.000  0.000  0.000  0.000  0.068
   10  0.000  0.000  0.066  0.002  0.000  0.000  0.000  0.000  0.000  0.000  0.000  0.000  0.000  0.000  0.000  0.000  0.068
   11  0.000  0.000  0.066  0.002  0.000  0.000  0.000  0.000  0.000  0.000  0.000  0.000  0.000  0.000  0.000  0.000  0.068
   12  0.000  0.000  0.066  0.002  0.000  0.000  0.000  0.000  0.000  0.000  0.000  0.000  0.000  0.000  0.000  0.000  0.068
   13  0.000  0.000  0.001  0.000  0.000  0.000  0.000  0.000  0.000  0.000  0.000  0.000  0.001  0.001  0.000  0.001  0.004
   14  0.000  0.000  0.001  0.000  0.000  0.000  0.000  0.000  0.000  0.000  0.000  0.000  0.001  0.001  0.000  0.001  0.004
   15  0.000  0.000  0.001  0.000  0.000  0.000  0.000  0.000  0.000  0.000  0.000  0.000  0.001  0.001  0.000  0.001  0.004
   16  0.000  0.000  0.001  0.000  0.000  0.000  0.000  0.000  0.000  0.000  0.000  0.000  0.001  0.001  0.000  0.001  0.004
tot    0.000  0.003  0.805  0.016  0.000  0.000  0.000  0.001  0.002  0.000  0.000  0.000  0.002  0.005  0.002  0.002  0.838
```

The filled states of r²SCAN+U, per eV and atom, summed from VASP's projections with a Gaussian of standard deviation 0.15 eV, and the two spectra in barns per eV and atom, are below. Rows with next to no filled states are left out.

| Binding energy (eV) | F s | F p | Yb s | Yb p | Yb d | Yb f | At 1.5 keV | At 6 keV |
| --- | --- | --- | --- | --- | --- | --- | --- | --- |
| -0.4 | 0.000 | 0.004 | 0.000 | 0.000 | 0.000 | 0.000 | 29.3 | 0.175 |
| -0.2 | 0.000 | 0.108 | 0.000 | 0.000 | 0.000 | 0.004 | 125 | 0.756 |
| 0.0 | 0.000 | 0.636 | 0.000 | 0.001 | 0.002 | 0.029 | 352 | 2.14 |
| 0.2 | 0.000 | 1.130 | 0.000 | 0.003 | 0.005 | 0.085 | 737 | 4.51 |
| 0.4 | 0.001 | 1.157 | 0.001 | 0.006 | 0.010 | 0.161 | 1350 | 8.16 |
| 0.6 | 0.001 | 1.097 | 0.001 | 0.009 | 0.018 | 0.316 | 2340 | 13.8 |
| 0.8 | 0.002 | 1.085 | 0.002 | 0.011 | 0.027 | 0.599 | 3670 | 21.3 |
| 1.0 | 0.002 | 1.018 | 0.002 | 0.013 | 0.033 | 0.915 | 4820 | 27.8 |
| 1.2 | 0.002 | 0.983 | 0.002 | 0.014 | 0.037 | 0.970 | 5110 | 29.6 |
| 1.4 | 0.002 | 0.969 | 0.003 | 0.016 | 0.039 | 0.746 | 4560 | 27 |
| 1.6 | 0.003 | 0.885 | 0.004 | 0.017 | 0.038 | 0.542 | 4110 | 24.9 |
| 1.8 | 0.003 | 0.860 | 0.006 | 0.019 | 0.039 | 0.646 | 4760 | 28.3 |
| 2.0 | 0.003 | 0.726 | 0.006 | 0.016 | 0.035 | 0.992 | 7010 | 39.9 |
| 2.2 | 0.003 | 0.516 | 0.006 | 0.011 | 0.027 | 1.785 | 10500 | 57.8 |
| 2.4 | 0.002 | 0.520 | 0.005 | 0.011 | 0.024 | 2.810 | 13000 | 70.6 |
| 2.6 | 0.002 | 0.666 | 0.006 | 0.014 | 0.029 | 2.345 | 11900 | 65.3 |
| 2.8 | 0.002 | 0.746 | 0.006 | 0.017 | 0.035 | 1.268 | 8110 | 45.9 |
| 3.0 | 0.002 | 0.752 | 0.007 | 0.018 | 0.044 | 0.540 | 4410 | 26.9 |
| 3.2 | 0.002 | 0.764 | 0.011 | 0.017 | 0.057 | 0.223 | 2160 | 15.3 |
| 3.4 | 0.002 | 0.661 | 0.016 | 0.013 | 0.057 | 0.111 | 1240 | 10.3 |
| 3.6 | 0.002 | 0.469 | 0.020 | 0.007 | 0.039 | 0.105 | 1250 | 9.78 |
| 3.8 | 0.001 | 0.287 | 0.018 | 0.003 | 0.020 | 0.309 | 1810 | 11.8 |
| 4.0 | 0.000 | 0.155 | 0.010 | 0.002 | 0.010 | 0.542 | 2060 | 12.2 |
| 4.2 | 0.000 | 0.053 | 0.003 | 0.001 | 0.003 | 0.232 | 1430 | 8.15 |
| 4.4 | 0.000 | 0.006 | 0.000 | 0.000 | 0.000 | 0.022 | 573 | 3.21 |
| 4.6 | 0.000 | 0.000 | 0.000 | 0.000 | 0.000 | 0.000 | 129 | 0.72 |
| 19.4 | 0.002 | 0.000 | 0.000 | 0.002 | 0.000 | 0.000 | 79.1 | 3.31 |
| 19.6 | 0.041 | 0.000 | 0.000 | 0.031 | 0.000 | 0.000 | 292 | 12.1 |
| 19.8 | 0.218 | 0.000 | 0.000 | 0.156 | 0.001 | 0.000 | 681 | 27.9 |
| 20.0 | 0.433 | 0.000 | 0.000 | 0.284 | 0.002 | 0.001 | 1090 | 43.7 |
| 20.2 | 0.521 | 0.001 | 0.001 | 0.294 | 0.003 | 0.001 | 1330 | 51.6 |
| 20.4 | 0.571 | 0.001 | 0.001 | 0.263 | 0.004 | 0.002 | 1410 | 52 |
| 20.6 | 0.603 | 0.001 | 0.001 | 0.221 | 0.005 | 0.002 | 1420 | 49.2 |
| 20.8 | 0.677 | 0.001 | 0.001 | 0.183 | 0.007 | 0.003 | 1390 | 45 |
| 21.0 | 0.698 | 0.001 | 0.002 | 0.132 | 0.008 | 0.003 | 1270 | 38.5 |
| 21.2 | 0.563 | 0.001 | 0.003 | 0.085 | 0.006 | 0.002 | 1000 | 29.1 |
| 21.4 | 0.331 | 0.000 | 0.002 | 0.051 | 0.003 | 0.001 | 641 | 18.4 |
| 21.6 | 0.095 | 0.000 | 0.001 | 0.021 | 0.001 | 0.000 | 323 | 9.96 |
| 21.8 | 0.017 | 0.000 | 0.000 | 0.010 | 0.000 | 0.000 | 206 | 9.39 |
| 22.0 | 0.007 | 0.001 | 0.000 | 0.080 | 0.000 | 0.000 | 389 | 23.1 |
| 22.2 | 0.026 | 0.002 | 0.000 | 0.376 | 0.000 | 0.000 | 851 | 51.7 |
| 22.4 | 0.069 | 0.004 | 0.000 | 0.677 | 0.000 | 0.000 | 1390 | 84 |
| 22.6 | 0.111 | 0.005 | 0.000 | 0.906 | 0.001 | 0.000 | 1730 | 103 |
| 22.8 | 0.138 | 0.004 | 0.000 | 0.803 | 0.001 | 0.000 | 1720 | 101 |
| 23.0 | 0.157 | 0.003 | 0.001 | 0.562 | 0.001 | 0.000 | 1500 | 84.7 |
| 23.2 | 0.178 | 0.002 | 0.001 | 0.462 | 0.001 | 0.000 | 1320 | 72.2 |
| 23.4 | 0.212 | 0.002 | 0.001 | 0.456 | 0.001 | 0.000 | 1280 | 67.5 |
| 23.6 | 0.248 | 0.002 | 0.001 | 0.483 | 0.001 | 0.000 | 1200 | 62.6 |
| 23.8 | 0.193 | 0.001 | 0.000 | 0.377 | 0.000 | 0.000 | 926 | 48.1 |
| 24.0 | 0.070 | 0.000 | 0.000 | 0.140 | 0.000 | 0.000 | 511 | 26.5 |
| 24.2 | 0.008 | 0.000 | 0.000 | 0.016 | 0.000 | 0.000 | 184 | 9.56 |
| 24.4 | 0.000 | 0.000 | 0.000 | 0.000 | 0.000 | 0.000 | 41 | 2.13 |

The peaks at 1.5 keV are below. A peak's place in LAK is the energy that has the same share of the electrons above it.

| Phase | Binding energy (eV) | In LAK (eV) | Height (b/eV per atom) | Made of |
| --- | --- | --- | --- | --- |
| YbF3 | 1.2 ± <0.1 | 1.2 | 5110 | Yb f 96% |
| YbF3 | 2.4 ± <0.1 | 2.4 | 13000 | Yb f 99% |
| YbF3 | 4.0 ± <0.1 | 4.0 | 2060 | Yb f 97% |
| YbF3 | 20.6 ± 0.4 | 21.0 | 1420 | F s 67%, Yb p 32% |
| YbF3 | 22.7 ± <0.1 | 22.7 | 1770 | Yb p 89%, F s 11% |

## TlF3, a competing phase

In r²SCAN, on a 6×5×4 mesh, the highest filled level is at -0.8361 eV. The settings and the last cycles are below, and then, as a sample of VASP's projections, those of the highest filled band at the first k-point. The atoms are 12 F, 4 Tl, in that order.

```
ENCUT = 500
ISMEAR = 0
SIGMA = 0.03
METAGGA = R2SCAN
LORBIT = 1
RWIGS = 0.85 1.45

       N       E                     dE             d eps       ncg     rms          rms(c)
DAV:   5    -0.281616742878E+03    0.15770E-03   -0.40978E-04  9737   0.199E-01    0.322E-02
DAV:   6    -0.281616736218E+03    0.66600E-05   -0.30299E-05  4800   0.103E-01
   1 F= -.28161674E+03 E0= -.28161674E+03  d E =-.205045E-18

band    72 # energy   -0.90028531 # occ.  2.00000000
ion      s     py     pz     px    dxy    dyz    dz2    dxz  x2-y2  fy3x2   fxyz   fyz2    fz3   fxz2   fzx2    fx3    tot
    1  0.000  0.024  0.057  0.004  0.000  0.000  0.000  0.000  0.000  0.000  0.000  0.000  0.000  0.000  0.000  0.000  0.085
    2  0.000  0.024  0.057  0.004  0.000  0.000  0.000  0.000  0.000  0.000  0.000  0.000  0.000  0.000  0.000  0.000  0.085
    3  0.000  0.024  0.057  0.004  0.000  0.000  0.000  0.000  0.000  0.000  0.000  0.000  0.000  0.000  0.000  0.000  0.085
    4  0.000  0.024  0.057  0.004  0.000  0.000  0.000  0.000  0.000  0.000  0.000  0.000  0.000  0.000  0.000  0.000  0.085
    5  0.000  0.033  0.000  0.000  0.000  0.000  0.000  0.000  0.000  0.000  0.000  0.000  0.000  0.000  0.000  0.000  0.033
    6  0.000  0.033  0.000  0.000  0.000  0.000  0.000  0.000  0.000  0.000  0.000  0.000  0.000  0.000  0.000  0.000  0.033
    7  0.000  0.033  0.000  0.000  0.000  0.000  0.000  0.000  0.000  0.000  0.000  0.000  0.000  0.000  0.000  0.000  0.033
    8  0.000  0.033  0.000  0.000  0.000  0.000  0.000  0.000  0.000  0.000  0.000  0.000  0.000  0.000  0.000  0.000  0.033
    9  0.000  0.024  0.057  0.004  0.000  0.000  0.000  0.000  0.000  0.000  0.000  0.000  0.000  0.000  0.000  0.000  0.085
   10  0.000  0.024  0.057  0.004  0.000  0.000  0.000  0.000  0.000  0.000  0.000  0.000  0.000  0.000  0.000  0.000  0.085
   11  0.000  0.024  0.057  0.004  0.000  0.000  0.000  0.000  0.000  0.000  0.000  0.000  0.000  0.000  0.000  0.000  0.085
   12  0.000  0.024  0.057  0.004  0.000  0.000  0.000  0.000  0.000  0.000  0.000  0.000  0.000  0.000  0.000  0.000  0.085
   13  0.000  0.000  0.000  0.000  0.002  0.000  0.000  0.000  0.000  0.001  0.000  0.000  0.000  0.000  0.000  0.000  0.002
   14  0.000  0.000  0.000  0.000  0.002  0.000  0.000  0.000  0.000  0.001  0.000  0.000  0.000  0.000  0.000  0.000  0.002
   15  0.000  0.000  0.000  0.000  0.002  0.000  0.000  0.000  0.000  0.001  0.000  0.000  0.000  0.000  0.000  0.000  0.002
   16  0.000  0.000  0.000  0.000  0.002  0.000  0.000  0.000  0.000  0.001  0.000  0.000  0.000  0.000  0.000  0.000  0.002
tot    0.000  0.329  0.454  0.033  0.007  0.000  0.000  0.000  0.000  0.002  0.000  0.000  0.000  0.000  0.000  0.000  0.826
```

In LAK, on a 6×5×4 mesh, the highest filled level is at -0.7326 eV. The settings and the last cycles are below, and then, as a sample of VASP's projections, those of the highest filled band at the first k-point. The atoms are 12 F, 4 Tl, in that order.

```
ENCUT = 500
ISMEAR = 0
SIGMA = 0.03
METAGGA = LAK
LORBIT = 1
RWIGS = 0.85 1.45

       N       E                     dE             d eps       ncg     rms          rms(c)
DAV:   9     0.173312400916E+03   -0.16377E-04   -0.94066E-06  3978   0.361E-02    0.104E-03
DAV:  10     0.173312399261E+03   -0.16551E-05   -0.61314E-06  3896   0.257E-02
   1 F= 0.17331240E+03 E0= 0.17331240E+03  d E =-.116282E-31

band    72 # energy   -0.79425178 # occ.  2.00000000
ion      s     py     pz     px    dxy    dyz    dz2    dxz  x2-y2  fy3x2   fxyz   fyz2    fz3   fxz2   fzx2    fx3    tot
    1  0.000  0.024  0.057  0.004  0.000  0.000  0.000  0.000  0.000  0.000  0.000  0.000  0.000  0.000  0.000  0.000  0.085
    2  0.000  0.024  0.057  0.004  0.000  0.000  0.000  0.000  0.000  0.000  0.000  0.000  0.000  0.000  0.000  0.000  0.085
    3  0.000  0.024  0.057  0.004  0.000  0.000  0.000  0.000  0.000  0.000  0.000  0.000  0.000  0.000  0.000  0.000  0.085
    4  0.000  0.024  0.057  0.004  0.000  0.000  0.000  0.000  0.000  0.000  0.000  0.000  0.000  0.000  0.000  0.000  0.085
    5  0.000  0.033  0.000  0.000  0.000  0.000  0.000  0.000  0.000  0.000  0.000  0.000  0.000  0.000  0.000  0.000  0.033
    6  0.000  0.033  0.000  0.000  0.000  0.000  0.000  0.000  0.000  0.000  0.000  0.000  0.000  0.000  0.000  0.000  0.033
    7  0.000  0.033  0.000  0.000  0.000  0.000  0.000  0.000  0.000  0.000  0.000  0.000  0.000  0.000  0.000  0.000  0.033
    8  0.000  0.033  0.000  0.000  0.000  0.000  0.000  0.000  0.000  0.000  0.000  0.000  0.000  0.000  0.000  0.000  0.033
    9  0.000  0.024  0.057  0.004  0.000  0.000  0.000  0.000  0.000  0.000  0.000  0.000  0.000  0.000  0.000  0.000  0.085
   10  0.000  0.024  0.057  0.004  0.000  0.000  0.000  0.000  0.000  0.000  0.000  0.000  0.000  0.000  0.000  0.000  0.085
   11  0.000  0.024  0.057  0.004  0.000  0.000  0.000  0.000  0.000  0.000  0.000  0.000  0.000  0.000  0.000  0.000  0.085
   12  0.000  0.024  0.057  0.004  0.000  0.000  0.000  0.000  0.000  0.000  0.000  0.000  0.000  0.000  0.000  0.000  0.085
   13  0.000  0.000  0.000  0.000  0.002  0.000  0.000  0.000  0.000  0.001  0.000  0.000  0.000  0.000  0.000  0.000  0.002
   14  0.000  0.000  0.000  0.000  0.002  0.000  0.000  0.000  0.000  0.001  0.000  0.000  0.000  0.000  0.000  0.000  0.002
   15  0.000  0.000  0.000  0.000  0.002  0.000  0.000  0.000  0.000  0.001  0.000  0.000  0.000  0.000  0.000  0.000  0.002
   16  0.000  0.000  0.000  0.000  0.002  0.000  0.000  0.000  0.000  0.001  0.000  0.000  0.000  0.000  0.000  0.000  0.002
tot    0.000  0.328  0.454  0.034  0.006  0.000  0.000  0.000  0.000  0.002  0.000  0.000  0.000  0.000  0.000  0.000  0.825
```

The filled states of r²SCAN, per eV and atom, summed from VASP's projections with a Gaussian of standard deviation 0.15 eV, and the two spectra in barns per eV and atom, are below. Rows with next to no filled states are left out.

| Binding energy (eV) | F s | F p | Tl s | Tl p | Tl d | Tl f | At 1.5 keV | At 6 keV |
| --- | --- | --- | --- | --- | --- | --- | --- | --- |
| -0.4 | 0.000 | 0.004 | 0.000 | 0.000 | 0.000 | 0.000 | 19.7 | 0.385 |
| -0.2 | 0.000 | 0.105 | 0.000 | 0.000 | 0.002 | 0.000 | 87.6 | 1.85 |
| 0.0 | 0.000 | 0.696 | 0.000 | 0.001 | 0.022 | 0.003 | 245 | 5.57 |
| 0.2 | 0.000 | 1.602 | 0.001 | 0.003 | 0.080 | 0.010 | 454 | 10.9 |
| 0.4 | 0.000 | 1.931 | 0.002 | 0.004 | 0.115 | 0.017 | 592 | 14.6 |
| 0.6 | 0.001 | 1.827 | 0.003 | 0.006 | 0.106 | 0.018 | 596 | 15 |
| 0.8 | 0.001 | 1.479 | 0.004 | 0.010 | 0.082 | 0.014 | 503 | 12.8 |
| 1.0 | 0.002 | 1.016 | 0.005 | 0.013 | 0.055 | 0.009 | 380 | 9.84 |
| 1.2 | 0.002 | 0.698 | 0.005 | 0.013 | 0.037 | 0.006 | 283 | 7.57 |
| 1.4 | 0.003 | 0.549 | 0.004 | 0.014 | 0.030 | 0.004 | 239 | 6.65 |
| 1.6 | 0.004 | 0.574 | 0.006 | 0.019 | 0.034 | 0.005 | 242 | 7.01 |
| 1.8 | 0.006 | 0.671 | 0.007 | 0.026 | 0.041 | 0.006 | 261 | 7.79 |
| 2.0 | 0.005 | 0.661 | 0.004 | 0.032 | 0.042 | 0.006 | 265 | 8.12 |
| 2.2 | 0.004 | 0.571 | 0.004 | 0.037 | 0.035 | 0.005 | 249 | 7.88 |
| 2.4 | 0.004 | 0.504 | 0.005 | 0.041 | 0.029 | 0.004 | 228 | 7.49 |
| 2.6 | 0.004 | 0.488 | 0.006 | 0.046 | 0.026 | 0.004 | 210 | 7.12 |
| 2.8 | 0.003 | 0.453 | 0.007 | 0.047 | 0.023 | 0.003 | 186 | 6.46 |
| 3.0 | 0.003 | 0.362 | 0.007 | 0.041 | 0.016 | 0.002 | 146 | 5.19 |
| 3.2 | 0.002 | 0.215 | 0.006 | 0.026 | 0.008 | 0.001 | 96.7 | 3.55 |
| 3.4 | 0.001 | 0.082 | 0.007 | 0.009 | 0.003 | 0.000 | 58.9 | 2.34 |
| 3.6 | 0.001 | 0.052 | 0.015 | 0.004 | 0.003 | 0.000 | 48 | 2.16 |
| 3.8 | 0.003 | 0.073 | 0.028 | 0.004 | 0.005 | 0.001 | 60.4 | 2.92 |
| 4.0 | 0.003 | 0.086 | 0.039 | 0.004 | 0.007 | 0.001 | 85.7 | 4.25 |
| 4.2 | 0.005 | 0.130 | 0.066 | 0.004 | 0.011 | 0.001 | 117 | 5.87 |
| 4.4 | 0.006 | 0.148 | 0.080 | 0.004 | 0.013 | 0.001 | 146 | 7.42 |
| 4.6 | 0.005 | 0.165 | 0.095 | 0.004 | 0.018 | 0.001 | 169 | 8.64 |
| 4.8 | 0.005 | 0.187 | 0.111 | 0.004 | 0.022 | 0.001 | 169 | 8.7 |
| 5.0 | 0.003 | 0.129 | 0.078 | 0.003 | 0.015 | 0.001 | 132 | 6.8 |
| 5.2 | 0.001 | 0.056 | 0.035 | 0.001 | 0.006 | 0.000 | 75.3 | 3.93 |
| 5.4 | 0.000 | 0.020 | 0.012 | 0.000 | 0.002 | 0.000 | 32.3 | 1.7 |
| 5.6 | 0.000 | 0.003 | 0.002 | 0.000 | 0.000 | 0.000 | 10.4 | 0.553 |
| 7.4 | 0.000 | 0.000 | 0.000 | 0.000 | 0.009 | 0.000 | 512 | 19.8 |
| 7.6 | 0.003 | 0.003 | 0.000 | 0.000 | 0.221 | 0.000 | 1930 | 74.7 |
| 7.8 | 0.017 | 0.020 | 0.001 | 0.001 | 1.298 | 0.000 | 4490 | 174 |
| 8.0 | 0.022 | 0.049 | 0.003 | 0.001 | 2.374 | 0.000 | 6950 | 269 |
| 8.2 | 0.012 | 0.083 | 0.004 | 0.002 | 2.503 | 0.000 | 7970 | 308 |
| 8.4 | 0.006 | 0.121 | 0.004 | 0.002 | 2.372 | 0.000 | 7330 | 283 |
| 8.6 | 0.004 | 0.113 | 0.003 | 0.001 | 1.642 | 0.000 | 5380 | 208 |
| 8.8 | 0.002 | 0.060 | 0.001 | 0.001 | 0.707 | 0.000 | 2980 | 115 |
| 9.0 | 0.000 | 0.012 | 0.000 | 0.000 | 0.132 | 0.000 | 1160 | 44.8 |
| 9.2 | 0.000 | 0.001 | 0.000 | 0.000 | 0.007 | 0.000 | 297 | 11.5 |
| 20.6 | 0.010 | 0.000 | 0.000 | 0.000 | 0.000 | 0.000 | 248 | 5.48 |
| 20.8 | 0.253 | 0.000 | 0.000 | 0.001 | 0.004 | 0.001 | 867 | 19.1 |
| 21.0 | 1.334 | 0.001 | 0.002 | 0.007 | 0.023 | 0.006 | 1780 | 39.2 |
| 21.2 | 1.857 | 0.001 | 0.004 | 0.012 | 0.029 | 0.007 | 2260 | 49.9 |
| 21.4 | 1.258 | 0.001 | 0.005 | 0.012 | 0.014 | 0.003 | 1970 | 43.4 |
| 21.6 | 0.788 | 0.001 | 0.008 | 0.008 | 0.006 | 0.001 | 1330 | 29.4 |
| 21.8 | 0.423 | 0.000 | 0.009 | 0.003 | 0.002 | 0.000 | 760 | 16.8 |
| 22.0 | 0.161 | 0.000 | 0.005 | 0.001 | 0.000 | 0.000 | 357 | 7.93 |
| 22.2 | 0.030 | 0.000 | 0.001 | 0.000 | 0.000 | 0.000 | 127 | 2.83 |
| 22.4 | 0.002 | 0.000 | 0.000 | 0.000 | 0.000 | 0.000 | 31.4 | 0.701 |

The peaks at 1.5 keV are below. A peak's place in LAK is the energy that has the same share of the electrons above it.

| Phase | Binding energy (eV) | In LAK (eV) | Height (b/eV per atom) | Made of |
| --- | --- | --- | --- | --- |
| TlF3 | 0.5 ± <0.1 | 0.5 | 610 | Tl d 56%, F p 42% |
| TlF3 | 4.7 ± 0.1 | 4.6 | 174 | Tl s 44%, Tl d 36%, F p 14% |
| TlF3 | 8.2 ± 0.1 | 8.3 | 7970 | Tl d 100% |
| TlF3 | 21.2 ± 0.6 | 21.8 | 2260 | F s 96% |

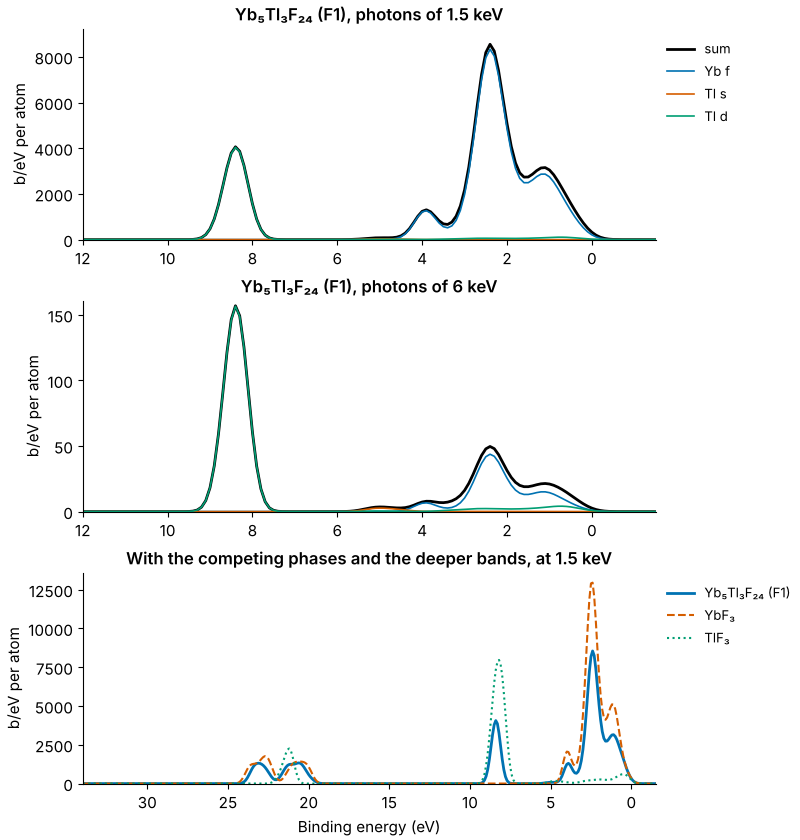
The valence photoemission of Yb5Tl3F24 (F1) in r²SCAN+U without spin–orbit coupling, by orbital at two photon energies, and beside its competing phases. Each crystal's energies are counted from its own valence top, or Fermi level if it has no gap, and lines are drawn 0.6 eV wide. The first two panels are scaled to the upper band, so a deeper peak may run off them.

## Wall times

Each is the whole time from the start to the converged result. Like runs can differ several times over from one machine to another.

```
VASP, r²SCAN+U, valence states, Yb5Tl3F24 (S6), 32 atoms, 500 eV, 4×4×4 k-points: 224.7 min on 60 virtual CPU cores (AMD EPYC)
VASP, LAK+U, valence states, Yb5Tl3F24 (S6), 32 atoms, 500 eV, 4×4×4 k-points: 213.7 min on 60 virtual CPU cores (AMD EPYC)
VASP, r²SCAN+U, valence states, YbF3, 16 atoms, 500 eV, 6×5×4 k-points: 119.4 min on 16 virtual CPU cores (Intel(R) Xeon(R) Processor @ 2.80GHz)
VASP, LAK+U, valence states, YbF3, 16 atoms, 500 eV, 6×5×4 k-points: 103.8 min on 16 virtual CPU cores (Intel(R) Xeon(R) Processor)
VASP, r²SCAN, valence states, TlF3, 16 atoms, 500 eV, 6×5×4 k-points: 2.1 min on 16 virtual CPU cores (Intel(R) Xeon(R) Processor @ 2.80GHz)
VASP, LAK, valence states, TlF3, 16 atoms, 500 eV, 6×5×4 k-points: 1.8 min on 16 virtual CPU cores (AMD EPYC)
```
